# The electronic structure of Sr6Ti3Ge2RuO18, state by state (part 1 of 2)

The nominal charges in Sr6Ti3Ge2RuO18 are Sr +2, Ti +4, Ge +4, Ru +4 and O -2. A search with a learned interatomic potential found its low states, of which a few were chosen to stand for the rest. The states were relaxed in DFT (VASP 6.6.1, r²SCAN+rVV10, PAW, a cutoff of 600 eV, no spin-orbit coupling and no U), keeping their symmetry. They were picked by the potential's energies, as the lowest states of the close polymorphs and of some unlike ones, with samples of the orderings, so some low states are left out. The relaxations used a coarser k-mesh than the final energies and bands. Spins started parallel, so other magnetic orders weren't tried here. A structure is given by its space group, its conventional cell in Å and degrees, and one atom of each site, with its Wyckoff position and fractional coordinates. Wave vectors and meshes refer to the primitive cell that was calculated, which isn't always the one printed. An atom's neighbours are those within 1.2 times the distance of its nearest, with each distance scaled by the two atoms' covalent radii, and any within the sum of those radii.

F1-1, one ordering of polymorph F1, has 60 atoms in the cell that was calculated.
Its relaxation, from the learned potential's structure, with the volume in Å³/atom, the pressure in GPa, the largest force in eV/Å and the energy in meV/atom above the last step's:
11.465 +1.72 0.177 +0.61
11.562 +0.13 0.026 0.00
Relaxed:
P1; a 9.466, b 9.467, c 9.481, α 99.6, β 99.6, γ 119.9
Sr 0.127 0.125 0.377
Sr 0.543 0.209 0.625
Sr 0.957 0.289 0.873
Sr 0.874 0.874 0.626
Sr 0.293 0.958 0.877
Sr 0.706 0.041 0.124
Sr 0.624 0.622 0.873
Sr 0.041 0.707 0.124
Sr 0.459 0.793 0.377
Sr 0.376 0.372 0.124
Sr 0.789 0.455 0.375
Sr 0.209 0.540 0.626
Ti 0.000 0.995 0.997
Ti 0.833 0.166 0.502
Ti 0.171 0.837 0.506
Ti 0.501 0.498 0.502
Ti 0.329 0.665 0.997
Ti 0.665 0.330 0.998
Ge 0.416 0.082 0.251
Ge 0.584 0.915 0.751
Ge 0.916 0.582 0.749
Ge 0.250 0.250 0.751
Ru 0.750 0.749 0.250
Ru 0.084 0.415 0.250
O 0.045 0.210 0.125
O 0.877 0.877 0.121
O 0.210 0.039 0.127
O 0.455 0.285 0.374
O 0.294 0.958 0.374
O 0.620 0.123 0.374
O 0.876 0.378 0.628
O 0.703 0.039 0.628
O 0.044 0.207 0.631
O 0.792 0.961 0.379
O 0.626 0.621 0.379
O 0.960 0.793 0.374
O 0.209 0.043 0.627
O 0.038 0.705 0.625
O 0.376 0.872 0.627
O 0.621 0.118 0.872
O 0.462 0.794 0.874
O 0.791 0.960 0.873
O 0.543 0.711 0.630
O 0.372 0.370 0.628
O 0.711 0.540 0.628
O 0.958 0.787 0.871
O 0.795 0.459 0.872
O 0.123 0.626 0.870
O 0.376 0.877 0.127
O 0.210 0.544 0.121
O 0.543 0.708 0.125
O 0.292 0.455 0.873
O 0.130 0.126 0.874
O 0.454 0.289 0.872
O 0.706 0.536 0.122
O 0.536 0.203 0.126
O 0.869 0.369 0.122
O 0.124 0.624 0.374
O 0.957 0.290 0.379
O 0.297 0.460 0.379
Sr has 12 O at 2.69–2.78 Å; Ti has 6 O at 1.89–1.99 Å; Ge has 6 O at 1.89–1.92 Å; Ru has 6 O at 1.92–1.98 Å.
By those neighbours, the Sr polyhedra share corners and faces with one another and form a three-dimensional network; no two Ti share an anion; no two Ge share an anion; no two Ru share an anion. All the bonds between cations and anions together form a three-dimensional network.

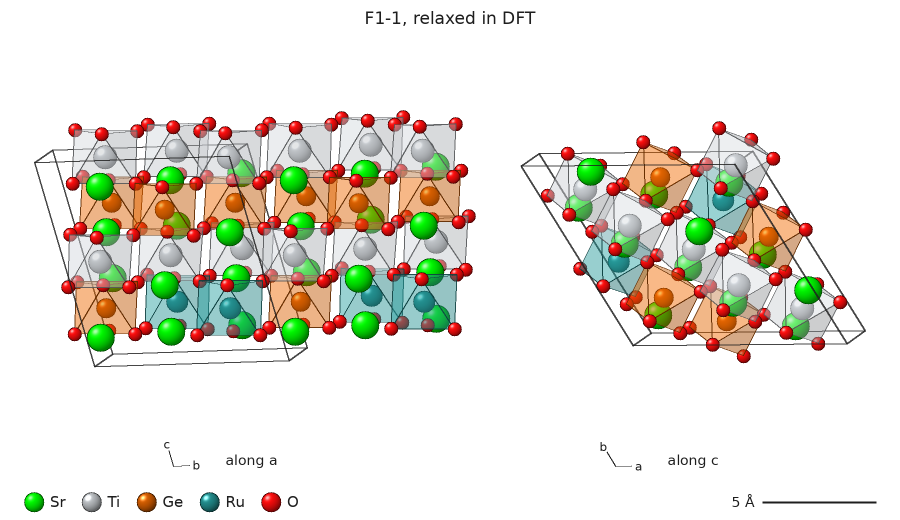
F1-1, relaxed in DFT, seen along a (left) and along c (right), with its conventional cell outlined. Polyhedra are drawn round Ti, Ge and Ru, and the bonds of Sr are left out.

Volume 11.56 Å³/atom. Energy +0.1 meV/atom above DFT's lowest, where the learned potential had 0.0 above its own lowest of these.
On the final k-mesh, 3×3×3, the largest force is 0.027 eV/Å.
The gap is 0.30 eV, and the smallest direct one 0.36 eV.
The valence top lies at k = (0.333, 0.000, 0.333) in the calculated cell's axes in the down spin, and is 63% Ru d, 26% O p and 9% Ti d. Its inverse masses along x, y and z are 0.22, -0.23 and -0.06 per electron mass.
The conduction bottom lies at k = (0.000, 0.000, 0.000) in the calculated cell's axes in the down spin, and is 61% Ru d, 18% Ti d and 16% O p. Its inverse masses along x, y and z are 0.90, 0.57 and 0.67 per electron mass.
The net moment's size is 4.00 μB for the 60 atoms, with O 0.00 to 0.14 and Ru 1.36 in the atoms' spheres.
The relaxation and the bands in r²SCAN+rVV10 took 115.9 CPU core-hours.
The density of states per eV and atom, smeared by 0.1 eV, against the energy in eV from the valence top. An orbital's share counts only what lies in the atoms' spheres. Energies with no states are left out. Columns: total, O p, Ti d, Ge p, Sr d, Ru d, up, down.
-7.2: 0.10 0.05 0.00 0.00 0.00 0.02 0.08 0.02
-7.0: 0.26 0.13 0.01 0.01 0.00 0.05 0.14 0.12
-6.8: 0.29 0.15 0.02 0.01 0.00 0.04 0.15 0.15
-6.6: 0.49 0.25 0.03 0.03 0.00 0.04 0.28 0.21
-6.4: 0.66 0.33 0.04 0.05 0.01 0.05 0.39 0.26
-6.2: 0.58 0.30 0.03 0.05 0.01 0.04 0.31 0.27
-6.0: 0.69 0.35 0.02 0.05 0.01 0.05 0.34 0.35
-5.8: 0.58 0.30 0.01 0.04 0.01 0.04 0.26 0.32
-5.6: 0.24 0.12 0.01 0.01 0.00 0.02 0.05 0.19
-5.4: 0.19 0.10 0.01 0.00 0.00 0.01 0.08 0.12
-5.2: 0.41 0.22 0.03 0.00 0.01 0.01 0.23 0.18
-5.0: 0.61 0.35 0.04 0.00 0.01 0.01 0.30 0.32
-4.8: 0.62 0.35 0.04 0.00 0.01 0.01 0.31 0.32
-4.6: 0.70 0.39 0.05 0.00 0.01 0.01 0.36 0.33
-4.4: 0.73 0.40 0.06 0.00 0.02 0.01 0.37 0.36
-4.2: 0.73 0.42 0.05 0.00 0.01 0.01 0.35 0.37
-4.0: 0.74 0.45 0.04 0.00 0.01 0.01 0.38 0.36
-3.8: 0.78 0.49 0.03 0.00 0.02 0.01 0.38 0.40
-3.6: 0.70 0.45 0.02 0.00 0.02 0.01 0.35 0.35
-3.4: 0.65 0.42 0.01 0.00 0.02 0.01 0.34 0.31
-3.2: 0.59 0.39 0.01 0.00 0.01 0.00 0.29 0.30
-3.0: 0.66 0.44 0.01 0.00 0.01 0.00 0.34 0.32
-2.8: 0.83 0.58 0.01 0.00 0.01 0.01 0.45 0.38
-2.6: 1.04 0.74 0.01 0.00 0.02 0.01 0.50 0.54
-2.4: 1.04 0.76 0.01 0.00 0.02 0.01 0.50 0.54
-2.2: 0.87 0.64 0.01 0.00 0.01 0.00 0.42 0.45
-2.0: 0.61 0.46 0.00 0.00 0.01 0.00 0.27 0.34
-1.8: 0.40 0.31 0.00 0.00 0.01 0.00 0.19 0.21
-1.6: 0.38 0.30 0.00 0.00 0.00 0.00 0.18 0.20
-1.4: 0.17 0.13 0.00 0.00 0.00 0.01 0.08 0.10
-1.2: 0.10 0.04 0.00 0.00 0.00 0.04 0.10 0.01
-1.0: 0.15 0.05 0.00 0.00 0.00 0.07 0.15 0.00
-0.8: 0.08 0.03 0.00 0.00 0.00 0.03 0.08 0.00
-0.6: 0.12 0.04 0.00 0.00 0.00 0.06 0.12 0.00
-0.4: 0.05 0.02 0.00 0.00 0.00 0.02 0.05 0.00
-0.2: 0.04 0.01 0.00 0.00 0.00 0.02 0.00 0.04
0.0: 0.12 0.02 0.01 0.00 0.00 0.06 0.00 0.12
0.2: 0.02 0.00 0.00 0.00 0.00 0.01 0.00 0.02
0.4: 0.07 0.01 0.01 0.00 0.00 0.04 0.00 0.07
0.6: 0.14 0.03 0.01 0.00 0.00 0.08 0.00 0.14
0.8: 0.09 0.02 0.01 0.00 0.00 0.05 0.00 0.09
1.0: 0.03 0.01 0.00 0.00 0.00 0.02 0.00 0.03
2.0: 0.12 0.01 0.09 0.00 0.00 0.00 0.08 0.04
2.2: 0.87 0.09 0.61 0.00 0.01 0.02 0.48 0.39
2.4: 1.18 0.14 0.80 0.00 0.01 0.05 0.61 0.57
2.6: 0.92 0.13 0.60 0.00 0.01 0.06 0.45 0.47
2.8: 0.36 0.05 0.18 0.00 0.00 0.07 0.18 0.18
3.0: 0.14 0.02 0.05 0.00 0.00 0.05 0.03 0.11
3.2: 0.10 0.01 0.03 0.00 0.00 0.03 0.03 0.08
3.4: 0.09 0.01 0.03 0.00 0.00 0.02 0.04 0.04
3.6: 0.12 0.02 0.05 0.00 0.00 0.01 0.06 0.06
3.8: 0.10 0.02 0.04 0.00 0.00 0.01 0.05 0.05
4.0: 0.10 0.02 0.04 0.00 0.00 0.01 0.04 0.05
4.2: 0.08 0.01 0.03 0.00 0.00 0.01 0.05 0.04
4.4: 0.10 0.02 0.04 0.00 0.00 0.01 0.04 0.06
4.6: 0.06 0.01 0.03 0.00 0.00 0.00 0.03 0.03
4.8: 0.20 0.02 0.13 0.01 0.01 0.00 0.10 0.10
5.0: 0.28 0.03 0.15 0.01 0.03 0.00 0.14 0.14
5.2: 0.32 0.04 0.15 0.01 0.05 0.01 0.16 0.16
5.4: 0.20 0.03 0.09 0.00 0.03 0.01 0.10 0.10
5.6: 0.18 0.03 0.06 0.00 0.03 0.01 0.10 0.09
5.8: 0.24 0.03 0.05 0.00 0.07 0.01 0.13 0.12
6.0: 0.34 0.05 0.07 0.00 0.10 0.02 0.18 0.16
6.2: 0.34 0.05 0.06 0.00 0.11 0.02 0.16 0.17
6.4: 0.28 0.04 0.04 0.00 0.10 0.01 0.13 0.15
6.6: 0.42 0.06 0.03 0.00 0.19 0.00 0.22 0.20
6.8: 0.57 0.07 0.03 0.00 0.27 0.00 0.29 0.29
7.0: 0.70 0.07 0.02 0.00 0.34 0.00 0.35 0.35
7.2: 0.71 0.07 0.02 0.00 0.37 0.00 0.35 0.36

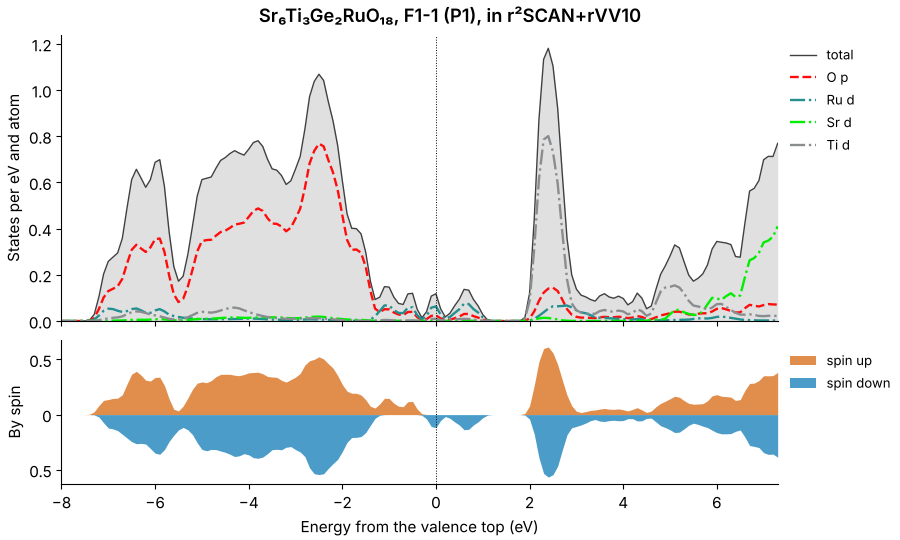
Density of states of F1-1, smeared by 0.1 eV. The gap on the k-mesh is 0.30 eV. The valence top has most weight on Ru d, and the conduction bottom on Ru d. No bands along a path were calculated for this cell of 60 atoms.

F1-15, an ordering of polymorph F1, has 60 atoms in the cell that was calculated.
Its relaxation, from the learned potential's structure, with the volume in Å³/atom, the pressure in GPa, the largest force in eV/Å and the energy in meV/atom above the last step's:
11.463 +1.79 0.322 +0.72
11.565 +0.02 0.059 +0.02
11.568 -0.09 0.028 0.00
Relaxed:
P1; a 9.466, b 9.466, c 9.476, α 60.0, β 80.5, γ 70.6
Sr 0.624 0.125 0.002
Sr 0.374 0.209 0.334
Sr 0.125 0.292 0.665
Sr 0.374 0.875 0.001
Sr 0.123 0.957 0.336
Sr 0.875 0.040 0.666
Sr 0.123 0.628 0.001
Sr 0.874 0.711 0.334
Sr 0.625 0.794 0.666
Sr 0.872 0.376 0.003
Sr 0.623 0.460 0.333
Sr 0.374 0.546 0.664
Ti 0.998 0.999 0.001
Ti 0.499 0.166 0.666
Ti 0.497 0.836 0.334
Ti 0.498 0.503 0.001
Ti 0.999 0.334 0.334
Ti 0.748 0.417 0.667
Ge 0.748 0.086 0.332
Ge 0.747 0.751 0.003
Ge 0.250 0.919 0.667
Ge 0.250 0.584 0.332
Ru 0.000 0.667 0.668
Ru 0.248 0.252 0.999
O 0.869 0.204 0.836
O 0.873 0.868 0.006
O 0.873 0.042 0.171
O 0.631 0.293 0.168
O 0.624 0.967 0.329
O 0.623 0.127 0.495
O 0.368 0.377 0.498
O 0.373 0.037 0.671
O 0.378 0.206 0.833
O 0.630 0.957 0.834
O 0.625 0.632 0.996
O 0.623 0.793 0.164
O 0.371 0.037 0.171
O 0.372 0.703 0.339
O 0.374 0.875 0.506
O 0.129 0.126 0.504
O 0.125 0.803 0.660
O 0.124 0.958 0.831
O 0.369 0.712 0.833
O 0.378 0.373 0.006
O 0.374 0.543 0.171
O 0.129 0.788 0.169
O 0.125 0.464 0.330
O 0.123 0.628 0.494
O 0.865 0.880 0.497
O 0.875 0.538 0.672
O 0.874 0.709 0.839
O 0.128 0.465 0.830
O 0.120 0.127 0.996
O 0.121 0.293 0.168
O 0.867 0.545 0.166
O 0.874 0.204 0.337
O 0.876 0.375 0.502
O 0.625 0.628 0.499
O 0.621 0.297 0.662
O 0.622 0.461 0.834
Sr has 12 O at 2.66–2.82 Å; Ti has 6 O at 1.89–1.98 Å; Ge has 6 O at 1.88–1.92 Å; Ru has 6 O at 1.91–2.01 Å.
By those neighbours, the Sr polyhedra share corners and faces with one another and form a three-dimensional network; the Ti polyhedra share corners with one another and form isolated groups; no two Ge share an anion; the Ru polyhedra share corners with one another and form isolated groups. All the bonds between cations and anions together form a three-dimensional network.

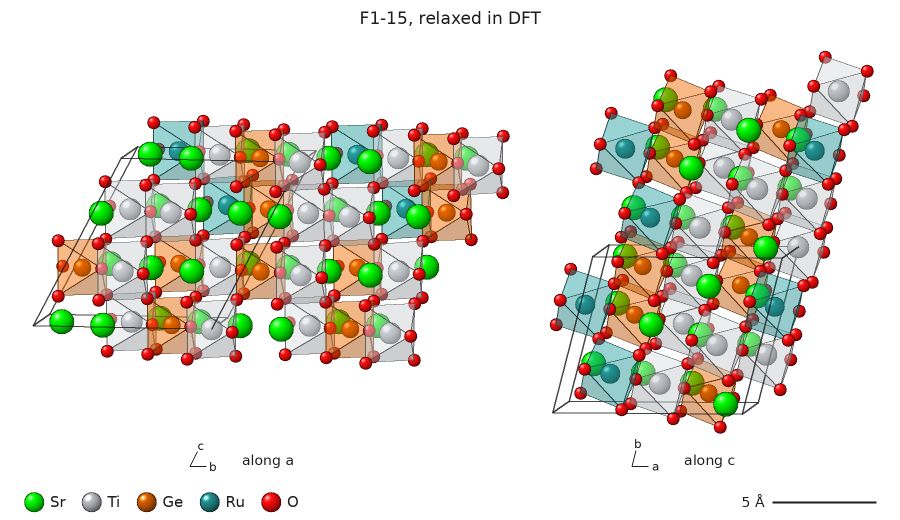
F1-15, relaxed in DFT, seen along a (left) and along c (right), with its conventional cell outlined. Polyhedra are drawn round Ti, Ge and Ru, and the bonds of Sr are left out.

Volume 11.57 Å³/atom. Energy +6.4 meV/atom above DFT's lowest, where the learned potential had +8.0 above its own lowest of these.
On the final k-mesh, 3×3×3, the largest force is 0.017 eV/Å.
The gap is 0.39 eV, and the smallest direct one 0.48 eV.
The valence top lies at k = (-0.333, 0.000, 0.333) in the calculated cell's axes in the down spin, and is 65% Ru d, 28% O p and 4% Ti d. Its inverse masses along x, y and z are 0.22, 0.38 and 0.25 per electron mass.
The conduction bottom lies at k = (0.000, 0.000, 0.000) in the calculated cell's axes in the down spin, and is 60% Ru d, 18% Ti d and 17% O p. Its inverse masses along x, y and z are 0.94, 0.68 and 0.57 per electron mass.
The net moment's size is 4.00 μB for the 60 atoms, with O 0.00 to 0.26 and Ru 1.27 to 1.46 in the atoms' spheres.
The relaxation and the bands in r²SCAN+rVV10 took 119.97 CPU core-hours.
The density of states per eV and atom, smeared by 0.1 eV, against the energy in eV from the valence top. An orbital's share counts only what lies in the atoms' spheres. Energies with no states are left out. Columns: total, O p, Ti d, Sr d, Ru d, up, down.
-7.6: 0.03 0.01 0.00 0.00 0.01 0.03 0.00
-7.4: 0.08 0.04 0.00 0.00 0.02 0.05 0.03
-7.2: 0.11 0.05 0.00 0.00 0.02 0.05 0.06
-7.0: 0.28 0.14 0.01 0.00 0.04 0.16 0.13
-6.8: 0.29 0.15 0.01 0.00 0.03 0.15 0.14
-6.6: 0.41 0.20 0.02 0.00 0.04 0.25 0.16
-6.4: 0.51 0.26 0.03 0.00 0.04 0.30 0.21
-6.2: 0.53 0.27 0.03 0.01 0.03 0.28 0.25
-6.0: 0.59 0.31 0.02 0.01 0.03 0.25 0.34
-5.8: 0.41 0.21 0.02 0.00 0.03 0.20 0.21
-5.6: 0.40 0.21 0.03 0.00 0.03 0.21 0.19
-5.4: 0.40 0.21 0.03 0.01 0.02 0.17 0.23
-5.2: 0.45 0.23 0.03 0.01 0.02 0.23 0.22
-5.0: 0.60 0.33 0.04 0.01 0.02 0.30 0.30
-4.8: 0.59 0.32 0.04 0.01 0.02 0.29 0.30
-4.6: 0.72 0.40 0.05 0.01 0.01 0.36 0.36
-4.4: 0.83 0.47 0.05 0.02 0.01 0.42 0.41
-4.2: 0.78 0.46 0.05 0.02 0.01 0.38 0.40
-4.0: 0.70 0.42 0.03 0.01 0.01 0.35 0.34
-3.8: 0.74 0.47 0.02 0.02 0.01 0.38 0.37
-3.6: 0.68 0.43 0.02 0.02 0.01 0.34 0.34
-3.4: 0.61 0.40 0.01 0.01 0.01 0.31 0.30
-3.2: 0.59 0.39 0.01 0.01 0.00 0.29 0.30
-3.0: 0.67 0.45 0.01 0.01 0.01 0.35 0.32
-2.8: 0.83 0.58 0.01 0.01 0.01 0.44 0.39
-2.6: 1.07 0.76 0.01 0.02 0.01 0.53 0.55
-2.4: 1.02 0.74 0.01 0.02 0.01 0.49 0.53
-2.2: 0.84 0.62 0.01 0.01 0.00 0.41 0.43
-2.0: 0.62 0.46 0.00 0.01 0.00 0.28 0.33
-1.8: 0.42 0.32 0.00 0.01 0.00 0.20 0.22
-1.6: 0.37 0.29 0.00 0.00 0.00 0.17 0.20
-1.4: 0.14 0.11 0.00 0.00 0.00 0.05 0.09
-1.2: 0.12 0.05 0.00 0.00 0.05 0.12 0.00
-1.0: 0.19 0.07 0.00 0.00 0.08 0.19 0.00
-0.8: 0.02 0.01 0.00 0.00 0.01 0.02 0.00
-0.6: 0.03 0.01 0.00 0.00 0.02 0.03 0.00
-0.4: 0.13 0.04 0.00 0.00 0.07 0.13 0.00
-0.2: 0.07 0.02 0.00 0.00 0.04 0.01 0.06
0.0: 0.10 0.02 0.00 0.00 0.05 0.00 0.10
0.2: 0.01 0.00 0.00 0.00 0.00 0.00 0.01
0.4: 0.03 0.01 0.00 0.00 0.02 0.00 0.03
0.6: 0.10 0.02 0.01 0.00 0.05 0.00 0.10
0.8: 0.18 0.04 0.01 0.00 0.10 0.00 0.18
1.0: 0.03 0.01 0.00 0.00 0.02 0.00 0.03
1.6: 0.07 0.01 0.05 0.00 0.00 0.04 0.03
1.8: 0.32 0.03 0.20 0.00 0.03 0.20 0.12
2.0: 0.27 0.03 0.16 0.00 0.03 0.15 0.13
2.2: 0.69 0.08 0.46 0.01 0.04 0.36 0.33
2.4: 0.89 0.11 0.59 0.01 0.04 0.43 0.46
2.6: 0.58 0.09 0.36 0.00 0.05 0.26 0.32
2.8: 0.29 0.04 0.18 0.00 0.03 0.15 0.14
3.0: 0.39 0.05 0.25 0.00 0.03 0.17 0.22
3.2: 0.09 0.01 0.04 0.00 0.02 0.05 0.04
3.4: 0.11 0.02 0.05 0.00 0.02 0.05 0.06
3.6: 0.12 0.02 0.05 0.00 0.01 0.06 0.06
3.8: 0.11 0.02 0.05 0.00 0.01 0.06 0.06
4.0: 0.11 0.02 0.06 0.00 0.01 0.06 0.06
4.2: 0.15 0.02 0.09 0.00 0.01 0.08 0.07
4.4: 0.15 0.02 0.08 0.00 0.01 0.07 0.08
4.6: 0.17 0.02 0.10 0.00 0.01 0.08 0.09
4.8: 0.19 0.03 0.11 0.01 0.01 0.09 0.09
5.0: 0.24 0.03 0.12 0.03 0.01 0.12 0.12
5.2: 0.22 0.03 0.08 0.05 0.00 0.11 0.11
5.4: 0.14 0.02 0.04 0.03 0.01 0.08 0.06
5.6: 0.19 0.03 0.06 0.03 0.01 0.10 0.09
5.8: 0.26 0.04 0.05 0.07 0.01 0.12 0.13
6.0: 0.27 0.03 0.03 0.09 0.00 0.13 0.14

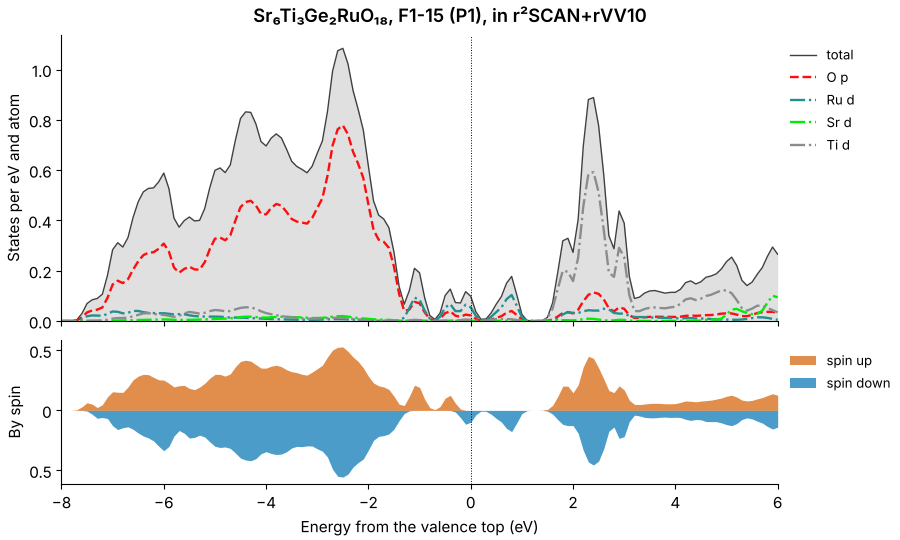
Density of states of F1-15, smeared by 0.1 eV. The gap on the k-mesh is 0.39 eV. The valence top has most weight on Ru d, and the conduction bottom on Ru d. No bands along a path were calculated for this cell of 60 atoms.

F1-156, an ordering of polymorph F1, has 60 atoms in the cell that was calculated.
Relaxed:
P1; a 9.463, b 9.467, c 9.481, α 80.4, β 60.1, γ 70.7
Sr 0.127 0.623 0.001
Sr 0.545 0.371 0.667
Sr 0.959 0.124 0.332
Sr 0.875 0.371 0.000
Sr 0.292 0.125 0.666
Sr 0.711 0.875 0.330
Sr 0.628 0.126 0.998
Sr 0.041 0.877 0.667
Sr 0.460 0.620 0.332
Sr 0.374 0.873 0.001
Sr 0.793 0.621 0.667
Sr 0.214 0.374 0.331
Ti 0.419 0.750 0.668
Ti 0.835 0.495 0.335
Ti 0.751 0.747 0.002
Ti 0.334 0.000 0.333
Ti 0.252 0.248 0.998
Ti 0.085 0.749 0.331
Ge 0.001 0.999 0.999
Ge 0.587 0.249 0.327
Ge 0.502 0.498 0.999
Ge 0.917 0.248 0.668
Ru 0.168 0.498 0.666
Ru 0.669 0.998 0.664
O 0.041 0.870 0.159
O 0.879 0.879 0.991
O 0.204 0.879 0.834
O 0.462 0.624 0.837
O 0.287 0.621 0.675
O 0.621 0.616 0.503
O 0.875 0.366 0.504
O 0.712 0.368 0.324
O 0.043 0.375 0.167
O 0.791 0.628 0.170
O 0.621 0.621 0.006
O 0.955 0.622 0.836
O 0.207 0.367 0.835
O 0.043 0.374 0.658
O 0.387 0.372 0.491
O 0.630 0.129 0.497
O 0.463 0.125 0.339
O 0.791 0.119 0.167
O 0.545 0.369 0.161
O 0.382 0.377 0.993
O 0.714 0.379 0.831
O 0.961 0.132 0.835
O 0.794 0.126 0.678
O 0.122 0.124 0.507
O 0.374 0.868 0.499
O 0.215 0.877 0.323
O 0.545 0.878 0.164
O 0.293 0.130 0.170
O 0.119 0.119 0.009
O 0.455 0.121 0.838
O 0.707 0.870 0.828
O 0.544 0.872 0.658
O 0.883 0.876 0.491
O 0.129 0.630 0.495
O 0.957 0.620 0.338
O 0.297 0.618 0.162
Sr has 12 O at 2.63–2.84 Å; Ti has 6 O at 1.87–1.99 Å; Ge has 6 O at 1.85–1.94 Å; Ru has 6 O at 1.91–2.02 Å.
By those neighbours, the Sr polyhedra share corners and faces with one another and form a three-dimensional network; the Ti polyhedra share corners with one another and form sheets; the Ge polyhedra share corners with one another and form isolated groups; no two Ru share an anion. All the bonds between cations and anions together form a three-dimensional network.
Volume 11.59 Å³/atom. Energy +13.3 meV/atom above DFT's lowest, where the learned potential had +13.5 above its own lowest of these.
On the final k-mesh, 3×3×3, the largest force is 0.056 eV/Å.
The gap is 0.44 eV, and the smallest direct one 0.49 eV.
The valence top lies at k = (-0.333, 0.333, 0.000) in the calculated cell's axes in the down spin, and is 63% Ru d, 27% O p and 8% Ti d. Its inverse masses along x, y and z are 0.10, 0.01 and 0.17 per electron mass.
The conduction bottom lies at k = (0.000, 0.000, 0.000) in the calculated cell's axes in the down spin, and is 57% Ru d, 20% O p and 19% Ti d. Its inverse masses along x, y and z are 0.64, 0.48 and 0.54 per electron mass.
The net moment's size is 4.00 μB for the 60 atoms, with O 0.00 to 0.14 and Ru 1.31 to 1.43 in the atoms' spheres.
The relaxation and the bands in r²SCAN+rVV10 took 110.55 CPU core-hours.

F1-2, one ordering of polymorph F1, has 60 atoms in the cell that was calculated.
Its relaxation, from the learned potential's structure, with the volume in Å³/atom, the pressure in GPa, the largest force in eV/Å and the energy in meV/atom above the last step's:
11.467 +1.72 0.134 +0.59
11.563 +0.09 0.025 0.00
Relaxed:
Cc; a 9.481, b 16.394, c 9.475, α 90.0, β 109.6, γ 90.0
Sr 4a 0.791 0.084 0.624
Sr 4a 0.538 0.916 0.371
Sr 4a 0.290 0.751 0.122
Sr 4a 0.542 0.583 0.374
Sr 4a 0.539 0.750 0.873
Sr 4a 0.289 0.083 0.122
Ti 4a 0.418 0.585 0.000
Ti 4a 0.414 0.749 0.497
Ti 4a 0.413 0.084 0.497
Ge 4a 0.165 0.084 0.748
Ge 4a 0.666 0.750 0.249
Ru 4a 0.665 0.917 0.747
O 4a 0.789 0.168 0.870
O 4a 0.541 0.584 0.869
O 4a 0.790 0.000 0.871
O 4a 0.536 0.002 0.620
O 4a 0.793 0.917 0.620
O 4a 0.541 0.834 0.622
O 4a 0.288 0.835 0.373
O 4a 0.542 0.751 0.371
O 4a 0.792 0.168 0.376
O 4a 0.542 0.666 0.626
O 4a 0.287 0.084 0.626
O 4a 0.042 0.002 0.623
O 4a 0.541 0.831 0.126
O 4a 0.290 0.249 0.127
O 4a 0.544 0.668 0.124
O 4a 0.286 0.169 0.372
O 4a 0.535 0.084 0.373
O 4a 0.284 0.999 0.371
Sr has 12 O at 2.69–2.77 Å; Ti has 6 O at 1.88–1.98 Å; Ge has 6 O at 1.89–1.91 Å; Ru has 6 O at 1.92–1.98 Å.
By those neighbours, the Sr polyhedra share corners and faces with one another and form a three-dimensional network; no two Ti share an anion; no two Ge share an anion; no two Ru share an anion. All the bonds between cations and anions together form a three-dimensional network.

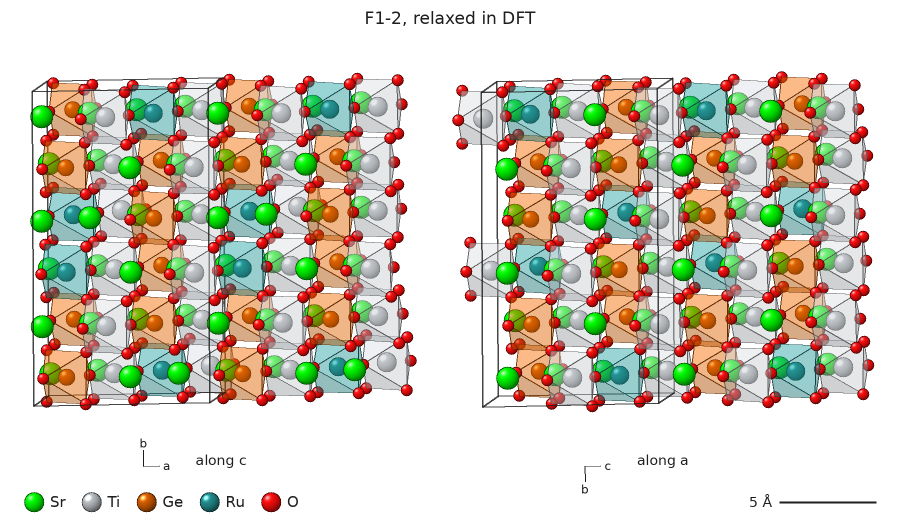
F1-2, relaxed in DFT, seen along c (left) and along a (right), with its conventional cell outlined. Polyhedra are drawn round Ti, Ge and Ru, and the bonds of Sr are left out.

Volume 11.56 Å³/atom. Energy 0.0 meV/atom above DFT's lowest, where the learned potential had +0.3 above its own lowest of these.
On the final k-mesh, 3×3×3, the largest force is 0.020 eV/Å.
The gap is 0.44 eV, and the smallest direct one 0.50 eV.
The valence top lies at k = (0.333, 0.000, 0.333) in the calculated cell's axes in the down spin, and is 63% Ru d, 25% O p and 8% Ti d. Its inverse masses along x, y and z are 0.04, 0.21 and -0.57 per electron mass.
The conduction bottom lies at k = (0.000, 0.000, 0.000) in the calculated cell's axes in the down spin, and is 57% Ru d, 20% Ti d and 19% O p. Its inverse masses along x, y and z are 0.50, 0.81 and 0.82 per electron mass.
The net moment's size is 4.00 μB for the 60 atoms, with O 0.00 to 0.15 and Ru 1.36 in the atoms' spheres.
The relaxation and the bands in r²SCAN+rVV10 took 76.03 CPU core-hours.
The bands nearest the valence top, in eV from it, for the up spin:
Γ: -1.36 -1.36 -1.11 -1.08 -1.05 -1.01 -0.52 -0.52 2.14 2.18 2.21 2.25 2.26 2.29 2.32 2.35
Y: -1.53 -1.50 -1.08 -1.02 -0.97 -0.95 -0.54 -0.54 2.15 2.21 2.21 2.26 2.30 2.32 2.33 2.35
M: -1.47 -1.47 -1.03 -1.03 -0.92 -0.92 -0.50 -0.50 2.17 2.17 2.23 2.23 2.33 2.33 2.39 2.39
A: -1.57 -1.57 -1.02 -1.02 -0.94 -0.94 -0.55 -0.55 2.22 2.22 2.25 2.25 2.30 2.30 2.34 2.34
L_2: -1.52 -1.44 -1.06 -1.02 -1.01 -0.97 -0.52 -0.49 2.16 2.19 2.23 2.26 2.32 2.33 2.35 2.36
V_2: -1.64 -1.45 -1.02 -1.00 -0.94 -0.89 -0.54 -0.52 2.15 2.21 2.26 2.28 2.28 2.33 2.38 2.40
0.2 of the way from Γ to Y: -1.38 -1.36 -1.10 -1.07 -1.04 -1.00 -0.52 -0.52 2.15 2.18 2.21 2.25 2.26 2.29 2.33 2.36
0.4 of the way from Γ to Y: -1.44 -1.39 -1.08 -1.05 -1.02 -0.99 -0.53 -0.52 2.15 2.18 2.21 2.24 2.28 2.31 2.33 2.35
0.6 of the way from Γ to Y: -1.53 -1.43 -1.06 -1.03 -1.01 -0.97 -0.53 -0.53 2.15 2.18 2.21 2.25 2.29 2.32 2.33 2.34
0.8 of the way from Γ to Y: -1.52 -1.48 -1.07 -1.02 -0.98 -0.96 -0.54 -0.53 2.16 2.20 2.21 2.27 2.28 2.31 2.33 2.35
0.2 of the way from Y to M: -1.51 -1.51 -1.06 -1.01 -0.98 -0.95 -0.53 -0.53 2.16 2.20 2.22 2.26 2.28 2.33 2.33 2.35
0.4 of the way from Y to M: -1.53 -1.49 -1.04 -1.01 -0.99 -0.94 -0.52 -0.52 2.18 2.19 2.22 2.25 2.28 2.31 2.35 2.37
0.6 of the way from Y to M: -1.50 -1.47 -1.03 -1.01 -0.97 -0.93 -0.51 -0.51 2.17 2.20 2.20 2.25 2.29 2.32 2.38 2.39
0.8 of the way from Y to M: -1.48 -1.47 -1.03 -1.02 -0.94 -0.92 -0.50 -0.50 2.17 2.18 2.22 2.24 2.30 2.34 2.39 2.40
0.2 of the way from M to A: -1.48 -1.48 -1.02 -1.02 -0.92 -0.92 -0.50 -0.50 2.17 2.17 2.24 2.24 2.34 2.34 2.39 2.39
0.4 of the way from M to A: -1.50 -1.50 -1.02 -1.02 -0.92 -0.92 -0.51 -0.51 2.17 2.17 2.26 2.26 2.35 2.35 2.39 2.39
0.6 of the way from M to A: -1.52 -1.52 -1.02 -1.02 -0.92 -0.92 -0.53 -0.53 2.19 2.19 2.27 2.27 2.34 2.34 2.37 2.37
0.8 of the way from M to A: -1.55 -1.55 -1.02 -1.02 -0.94 -0.94 -0.54 -0.54 2.21 2.21 2.26 2.26 2.32 2.32 2.35 2.35
0.2 of the way from A to Γ: -1.61 -1.50 -1.03 -1.02 -0.96 -0.94 -0.55 -0.55 2.21 2.22 2.24 2.25 2.30 2.32 2.34 2.34
0.4 of the way from A to Γ: -1.52 -1.45 -1.04 -1.03 -1.00 -0.95 -0.54 -0.54 2.21 2.21 2.22 2.25 2.30 2.34 2.34 2.35
0.6 of the way from A to Γ: -1.43 -1.40 -1.06 -1.06 -1.03 -0.98 -0.53 -0.53 2.20 2.20 2.21 2.25 2.30 2.31 2.34 2.35
0.8 of the way from A to Γ: -1.38 -1.37 -1.09 -1.07 -1.04 -1.00 -0.53 -0.52 2.16 2.19 2.21 2.25 2.27 2.29 2.33 2.35
0.2 of the way from L_2 to Γ: -1.50 -1.45 -1.06 -1.03 -1.00 -0.97 -0.52 -0.49 2.16 2.18 2.22 2.27 2.32 2.34 2.35 2.37
0.4 of the way from L_2 to Γ: -1.50 -1.46 -1.07 -1.04 -1.00 -0.98 -0.53 -0.50 2.16 2.17 2.19 2.28 2.32 2.34 2.36 2.37
0.6 of the way from L_2 to Γ: -1.46 -1.43 -1.08 -1.05 -1.01 -0.99 -0.53 -0.51 2.17 2.17 2.18 2.27 2.31 2.32 2.33 2.35
0.8 of the way from L_2 to Γ: -1.39 -1.38 -1.10 -1.07 -1.04 -1.00 -0.53 -0.52 2.16 2.18 2.19 2.26 2.26 2.29 2.32 2.35
0.2 of the way from Γ to V_2: -1.38 -1.36 -1.09 -1.07 -1.03 -1.00 -0.52 -0.52 2.16 2.19 2.21 2.25 2.26 2.30 2.33 2.35
0.4 of the way from Γ to V_2: -1.46 -1.38 -1.06 -1.04 -1.00 -0.98 -0.52 -0.52 2.17 2.20 2.20 2.26 2.27 2.33 2.34 2.37
0.6 of the way from Γ to V_2: -1.56 -1.41 -1.04 -1.01 -0.97 -0.94 -0.53 -0.52 2.17 2.19 2.22 2.28 2.30 2.35 2.36 2.38
0.8 of the way from Γ to V_2: -1.62 -1.44 -1.03 -1.00 -0.95 -0.91 -0.54 -0.52 2.16 2.20 2.24 2.29 2.30 2.34 2.38 2.39
The bands nearest the valence top, in eV from it, for the down spin:
Γ: -1.91 -1.82 -1.79 -1.34 -1.31 -1.31 -0.11 -0.11 0.44 0.69 0.71 0.77 2.23 2.24 2.25 2.27
Y: -1.86 -1.75 -1.73 -1.57 -1.50 -1.42 0.00 0.02 0.50 0.65 0.66 0.72 2.20 2.22 2.27 2.27
M: -1.65 -1.65 -1.61 -1.61 -1.46 -1.46 -0.06 -0.06 0.70 0.70 0.72 0.72 2.17 2.17 2.30 2.30
A: -1.74 -1.74 -1.71 -1.71 -1.52 -1.52 -0.01 -0.01 0.63 0.63 0.67 0.67 2.22 2.22 2.29 2.29
L_2: -1.93 -1.66 -1.59 -1.53 -1.47 -1.39 -0.06 0.02 0.51 0.67 0.71 0.73 2.22 2.24 2.26 2.27
V_2: -1.82 -1.75 -1.64 -1.61 -1.58 -1.43 -0.06 0.01 0.65 0.67 0.70 0.73 2.16 2.20 2.28 2.29
0.2 of the way from Γ to Y: -1.93 -1.89 -1.69 -1.36 -1.33 -1.32 -0.10 -0.10 0.46 0.68 0.70 0.76 2.24 2.25 2.26 2.28
0.4 of the way from Γ to Y: -1.90 -1.90 -1.59 -1.44 -1.39 -1.34 -0.08 -0.07 0.49 0.67 0.69 0.73 2.24 2.26 2.27 2.30
0.6 of the way from Γ to Y: -1.90 -1.77 -1.59 -1.49 -1.49 -1.38 -0.04 -0.03 0.51 0.67 0.68 0.71 2.24 2.24 2.27 2.30
0.8 of the way from Γ to Y: -1.86 -1.74 -1.65 -1.60 -1.44 -1.44 -0.01 0.01 0.51 0.66 0.67 0.72 2.21 2.23 2.27 2.28
0.2 of the way from Y to M: -1.86 -1.78 -1.77 -1.54 -1.48 -1.43 -0.01 0.01 0.51 0.66 0.67 0.73 2.21 2.21 2.26 2.27
0.4 of the way from Y to M: -1.86 -1.78 -1.78 -1.49 -1.46 -1.46 -0.03 -0.01 0.55 0.68 0.68 0.74 2.19 2.23 2.24 2.28
0.6 of the way from Y to M: -1.82 -1.70 -1.70 -1.51 -1.47 -1.45 -0.05 -0.03 0.61 0.69 0.70 0.75 2.17 2.20 2.28 2.28
0.8 of the way from Y to M: -1.74 -1.64 -1.64 -1.57 -1.46 -1.45 -0.06 -0.05 0.66 0.70 0.71 0.74 2.17 2.18 2.29 2.30
0.2 of the way from M to A: -1.68 -1.68 -1.62 -1.62 -1.46 -1.46 -0.05 -0.05 0.69 0.69 0.72 0.72 2.17 2.17 2.29 2.29
0.4 of the way from M to A: -1.75 -1.75 -1.65 -1.65 -1.47 -1.47 -0.04 -0.04 0.68 0.68 0.71 0.71 2.17 2.17 2.29 2.29
0.6 of the way from M to A: -1.79 -1.79 -1.68 -1.68 -1.49 -1.49 -0.02 -0.02 0.66 0.66 0.69 0.69 2.19 2.19 2.29 2.29
0.8 of the way from M to A: -1.76 -1.76 -1.71 -1.71 -1.51 -1.51 -0.01 -0.01 0.64 0.64 0.68 0.68 2.21 2.21 2.31 2.31
0.2 of the way from A to Γ: -1.78 -1.78 -1.61 -1.61 -1.58 -1.45 -0.02 -0.01 0.61 0.64 0.65 0.71 2.22 2.22 2.29 2.31
0.4 of the way from A to Γ: -1.80 -1.79 -1.69 -1.50 -1.48 -1.39 -0.04 -0.04 0.55 0.65 0.66 0.74 2.21 2.22 2.28 2.30
0.6 of the way from A to Γ: -1.84 -1.83 -1.77 -1.41 -1.39 -1.35 -0.08 -0.07 0.50 0.67 0.69 0.75 2.22 2.23 2.27 2.27
0.8 of the way from A to Γ: -1.87 -1.82 -1.81 -1.35 -1.33 -1.32 -0.10 -0.10 0.46 0.68 0.70 0.76 2.23 2.24 2.25 2.27
0.2 of the way from L_2 to Γ: -1.82 -1.70 -1.58 -1.57 -1.44 -1.41 -0.05 0.01 0.51 0.67 0.71 0.73 2.20 2.21 2.26 2.29
0.4 of the way from L_2 to Γ: -1.69 -1.66 -1.63 -1.55 -1.47 -1.40 -0.05 -0.01 0.49 0.67 0.71 0.73 2.17 2.18 2.25 2.31
0.6 of the way from L_2 to Γ: -1.70 -1.69 -1.65 -1.44 -1.43 -1.36 -0.07 -0.05 0.46 0.67 0.70 0.75 2.18 2.19 2.24 2.31
0.8 of the way from L_2 to Γ: -1.80 -1.79 -1.75 -1.35 -1.34 -1.33 -0.10 -0.10 0.45 0.68 0.70 0.76 2.21 2.22 2.23 2.28
0.2 of the way from Γ to V_2: -1.87 -1.86 -1.76 -1.36 -1.34 -1.32 -0.11 -0.10 0.46 0.69 0.71 0.76 2.23 2.24 2.25 2.28
0.4 of the way from Γ to V_2: -1.78 -1.78 -1.75 -1.44 -1.42 -1.34 -0.10 -0.06 0.52 0.68 0.70 0.76 2.21 2.21 2.26 2.31
0.6 of the way from Γ to V_2: -1.75 -1.72 -1.70 -1.56 -1.53 -1.37 -0.08 -0.02 0.59 0.67 0.70 0.75 2.18 2.19 2.26 2.34
0.8 of the way from Γ to V_2: -1.76 -1.70 -1.68 -1.62 -1.60 -1.41 -0.07 0.00 0.64 0.66 0.69 0.74 2.17 2.19 2.27 2.31
The density of states per eV and atom, smeared by 0.1 eV, against the energy in eV from the valence top. An orbital's share counts only what lies in the atoms' spheres. Energies with no states are left out. Columns: total, O p, Ti d, Ge p, Sr s, Sr d, Ru d, up, down.
-7.4: 0.01 0.00 0.00 0.00 0.00 0.00 0.00 0.01 0.00
-7.2: 0.13 0.07 0.01 0.00 0.00 0.00 0.03 0.10 0.03
-7.0: 0.19 0.10 0.01 0.00 0.00 0.00 0.04 0.09 0.11
-6.8: 0.23 0.12 0.01 0.01 0.00 0.00 0.04 0.13 0.10
-6.6: 0.46 0.23 0.03 0.03 0.00 0.00 0.05 0.26 0.20
-6.4: 0.67 0.33 0.04 0.04 0.00 0.01 0.06 0.42 0.25
-6.2: 0.58 0.30 0.04 0.05 0.00 0.00 0.03 0.30 0.28
-6.0: 0.64 0.33 0.03 0.05 0.00 0.01 0.04 0.32 0.32
-5.8: 0.70 0.36 0.02 0.05 0.00 0.01 0.05 0.32 0.38
-5.6: 0.27 0.14 0.01 0.01 0.00 0.00 0.02 0.06 0.21
-5.4: 0.16 0.08 0.01 0.00 0.00 0.00 0.01 0.05 0.11
-5.2: 0.41 0.22 0.03 0.00 0.01 0.01 0.01 0.24 0.17
-5.0: 0.52 0.29 0.03 0.00 0.01 0.01 0.01 0.25 0.27
-4.8: 0.52 0.29 0.03 0.00 0.00 0.01 0.01 0.27 0.26
-4.6: 0.73 0.41 0.04 0.00 0.01 0.01 0.01 0.38 0.35
-4.4: 0.76 0.43 0.06 0.00 0.00 0.02 0.01 0.39 0.37
-4.2: 0.82 0.47 0.06 0.00 0.00 0.02 0.01 0.39 0.43
-4.0: 0.69 0.41 0.04 0.00 0.00 0.01 0.01 0.34 0.35
-3.8: 0.71 0.44 0.03 0.00 0.00 0.01 0.01 0.35 0.36
-3.6: 0.75 0.47 0.02 0.00 0.00 0.02 0.01 0.38 0.37
-3.4: 0.67 0.43 0.01 0.00 0.00 0.02 0.01 0.34 0.33
-3.2: 0.58 0.38 0.01 0.00 0.00 0.01 0.00 0.28 0.30
-3.0: 0.64 0.43 0.01 0.00 0.00 0.01 0.00 0.34 0.30
-2.8: 0.80 0.55 0.01 0.00 0.00 0.01 0.01 0.42 0.38
-2.6: 1.01 0.71 0.01 0.00 0.00 0.02 0.01 0.50 0.51
-2.4: 1.05 0.76 0.01 0.00 0.00 0.02 0.01 0.51 0.54
-2.2: 0.89 0.66 0.01 0.00 0.00 0.01 0.01 0.44 0.45
-2.0: 0.65 0.49 0.00 0.00 0.00 0.01 0.00 0.29 0.37
-1.8: 0.47 0.36 0.00 0.00 0.00 0.01 0.00 0.24 0.23
-1.6: 0.36 0.28 0.00 0.00 0.00 0.00 0.00 0.17 0.20
-1.4: 0.23 0.18 0.00 0.00 0.00 0.00 0.00 0.10 0.13
-1.2: 0.06 0.03 0.00 0.00 0.00 0.00 0.02 0.05 0.01
-1.0: 0.24 0.08 0.01 0.00 0.00 0.00 0.11 0.24 0.00
-0.8: 0.05 0.02 0.00 0.00 0.00 0.00 0.02 0.05 0.00
-0.6: 0.10 0.03 0.00 0.00 0.00 0.00 0.05 0.10 0.00
-0.4: 0.07 0.02 0.00 0.00 0.00 0.00 0.03 0.07 0.00
-0.2: 0.04 0.01 0.00 0.00 0.00 0.00 0.02 0.00 0.04
0.0: 0.12 0.03 0.01 0.00 0.00 0.00 0.07 0.00 0.12
0.2: 0.01 0.00 0.00 0.00 0.00 0.00 0.01 0.00 0.01
0.4: 0.02 0.00 0.00 0.00 0.00 0.00 0.01 0.00 0.02
0.6: 0.18 0.04 0.01 0.00 0.00 0.00 0.10 0.00 0.18
0.8: 0.13 0.03 0.01 0.00 0.00 0.00 0.07 0.00 0.13
2.0: 0.05 0.00 0.04 0.00 0.00 0.00 0.00 0.03 0.02
2.2: 0.67 0.06 0.47 0.00 0.00 0.01 0.02 0.38 0.29
2.4: 1.20 0.14 0.81 0.00 0.00 0.01 0.06 0.67 0.52
2.6: 1.05 0.14 0.70 0.00 0.00 0.01 0.06 0.48 0.57
2.8: 0.40 0.06 0.23 0.00 0.00 0.00 0.05 0.17 0.23
3.0: 0.15 0.02 0.05 0.00 0.00 0.00 0.04 0.07 0.08
3.2: 0.12 0.02 0.04 0.00 0.00 0.00 0.03 0.05 0.07
3.4: 0.11 0.02 0.04 0.00 0.00 0.00 0.03 0.05 0.07
3.6: 0.12 0.02 0.04 0.00 0.00 0.00 0.02 0.05 0.06
3.8: 0.14 0.02 0.06 0.00 0.00 0.00 0.02 0.07 0.08
4.0: 0.09 0.01 0.03 0.00 0.00 0.00 0.01 0.03 0.06
4.2: 0.09 0.01 0.04 0.00 0.00 0.00 0.01 0.04 0.04
4.4: 0.10 0.02 0.05 0.00 0.00 0.00 0.00 0.05 0.05
4.6: 0.07 0.01 0.03 0.00 0.00 0.00 0.00 0.04 0.03
4.8: 0.16 0.02 0.10 0.01 0.00 0.01 0.00 0.08 0.08
5.0: 0.26 0.03 0.15 0.01 0.00 0.02 0.00 0.13 0.12
5.2: 0.32 0.04 0.15 0.01 0.00 0.05 0.00 0.16 0.16
5.4: 0.19 0.03 0.08 0.00 0.00 0.03 0.01 0.10 0.09
5.6: 0.18 0.03 0.07 0.00 0.00 0.03 0.01 0.09 0.09
5.8: 0.24 0.04 0.06 0.00 0.00 0.06 0.01 0.13 0.12
6.0: 0.31 0.04 0.05 0.00 0.00 0.10 0.01 0.15 0.15
6.2: 0.33 0.05 0.06 0.00 0.00 0.10 0.01 0.17 0.16
6.4: 0.34 0.05 0.05 0.00 0.00 0.11 0.01 0.16 0.18
6.6: 0.37 0.05 0.03 0.00 0.00 0.15 0.01 0.19 0.18
6.8: 0.56 0.07 0.03 0.00 0.01 0.27 0.00 0.28 0.28
7.0: 0.71 0.08 0.03 0.00 0.02 0.34 0.00 0.36 0.35
7.2: 0.76 0.08 0.03 0.00 0.03 0.38 0.00 0.38 0.38
7.4: 0.85 0.08 0.02 0.00 0.03 0.45 0.00 0.42 0.43
7.6: 0.87 0.08 0.03 0.00 0.03 0.46 0.00 0.44 0.43
7.8: 0.90 0.08 0.04 0.00 0.03 0.50 0.00 0.45 0.45
8.0: 0.79 0.07 0.02 0.00 0.01 0.48 0.00 0.40 0.39
8.2: 0.77 0.07 0.01 0.00 0.01 0.48 0.00 0.38 0.38
8.4: 0.86 0.09 0.01 0.00 0.01 0.56 0.00 0.43 0.43
8.6: 0.84 0.10 0.01 0.00 0.01 0.55 0.00 0.42 0.42
8.8: 0.70 0.09 0.01 0.00 0.01 0.46 0.00 0.34 0.36
9.0: 0.54 0.07 0.00 0.00 0.01 0.36 0.00 0.27 0.28
9.2: 0.39 0.04 0.00 0.00 0.01 0.27 0.00 0.19 0.20
9.4: 0.17 0.02 0.00 0.00 0.01 0.11 0.00 0.08 0.09
9.6: 0.09 0.01 0.00 0.00 0.01 0.04 0.00 0.05 0.04
9.8: 0.20 0.04 0.00 0.00 0.03 0.05 0.00 0.10 0.10
10.0: 0.14 0.03 0.00 0.01 0.02 0.02 0.00 0.07 0.08
10.2: 0.12 0.02 0.00 0.00 0.02 0.02 0.00 0.06 0.06
10.4: 0.12 0.02 0.00 0.00 0.03 0.02 0.00 0.06 0.06
10.6: 0.15 0.02 0.00 0.01 0.05 0.02 0.00 0.07 0.07
10.8: 0.22 0.04 0.00 0.03 0.04 0.02 0.00 0.11 0.10
11.0: 0.39 0.07 0.00 0.05 0.08 0.04 0.00 0.20 0.19
11.2: 0.41 0.07 0.00 0.07 0.09 0.04 0.00 0.20 0.21
11.4: 0.38 0.06 0.01 0.09 0.06 0.03 0.00 0.19 0.19
11.6: 0.41 0.07 0.01 0.11 0.05 0.04 0.00 0.20 0.20
11.8: 0.37 0.07 0.01 0.11 0.04 0.03 0.00 0.19 0.19
12.0: 0.30 0.06 0.01 0.09 0.02 0.03 0.00 0.14 0.16
12.2: 0.28 0.06 0.01 0.08 0.02 0.03 0.00 0.13 0.15

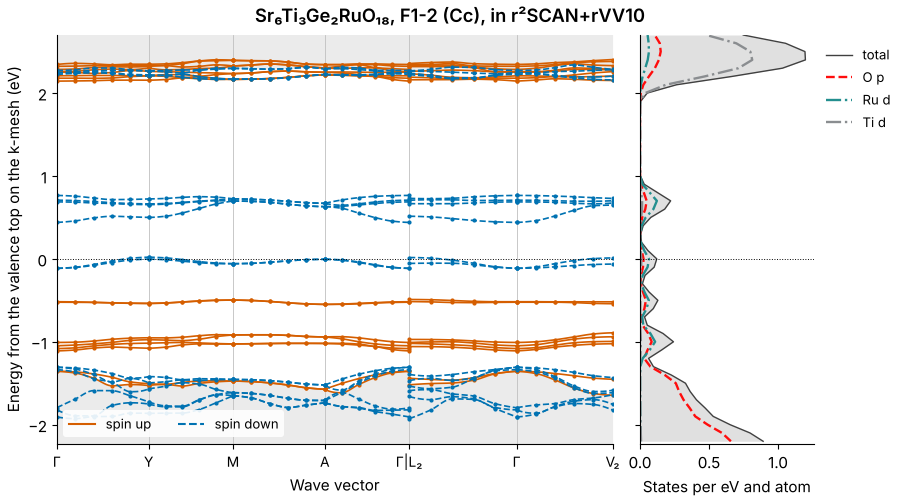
Bands and density of states of F1-2, in its cell of 60 atoms. The gap is 0.44 eV on the k-mesh, which misses an edge, and 0.42 eV along this path. On the mesh the valence top has most weight on Ru d, and the conduction bottom on Ru d. Dots are calculated levels and lines join them in order of energy; only 16 bands round the valence top were kept for each spin, and any others lie in the grey areas.

F1-3, one ordering of polymorph F1, has 60 atoms in the cell that was calculated.
Its relaxation, from the learned potential's structure, with the volume in Å³/atom, the pressure in GPa, the largest force in eV/Å and the energy in meV/atom above the last step's:
11.467 +1.77 0.113 +0.59
11.568 +0.03 0.102 +0.02
11.574 -0.07 0.098 +0.01
11.569 +0.11 0.003 0.00
Relaxed:
P-1; a 9.468, b 9.469, c 9.472, α 80.3, β 60.1, γ 70.6
Sr 2i 0.208 0.874 0.335
Sr 2i 0.624 0.624 0.001
Sr 2i 0.043 0.374 0.665
Sr 2i 0.706 0.375 0.336
Sr 2i 0.125 0.124 0.999
Sr 2i 0.542 0.875 0.664
Ti 2i 0.083 0.248 0.338
Ti 2i 0.248 0.748 0.000
Ti 2i 0.583 0.749 0.335
Ge 2i 0.834 0.001 0.332
Ge 2i 0.667 0.500 0.667
Ru 1d 0.500 0.000 0.000
Ru 1c 0.000 0.500 0.000
O 2i 0.122 0.123 0.506
O 2i 0.955 0.125 0.333
O 2i 0.287 0.128 0.171
O 2i 0.542 0.873 0.171
O 2i 0.376 0.876 0.001
O 2i 0.959 0.624 0.834
O 2i 0.792 0.622 0.666
O 2i 0.129 0.622 0.497
O 2i 0.710 0.878 0.336
O 2i 0.039 0.880 0.169
O 2i 0.291 0.624 0.170
O 2i 0.128 0.628 0.000
O 2i 0.464 0.623 0.833
O 2i 0.545 0.378 0.665
O 2i 0.624 0.624 0.506
O 2i 0.787 0.626 0.173
O 2i 0.631 0.123 0.494
O 2i 0.791 0.123 0.168
Sr has 12 O at 2.69–2.77 Å; Ti has 6 O at 1.86–1.98 Å; Ge has 6 O at 1.89–1.91 Å; Ru has 6 O at 1.92–1.98 Å.
By those neighbours, the Sr polyhedra share corners and faces with one another and form a three-dimensional network; no two Ti share an anion; no two Ge share an anion; no two Ru share an anion. All the bonds between cations and anions together form a three-dimensional network.

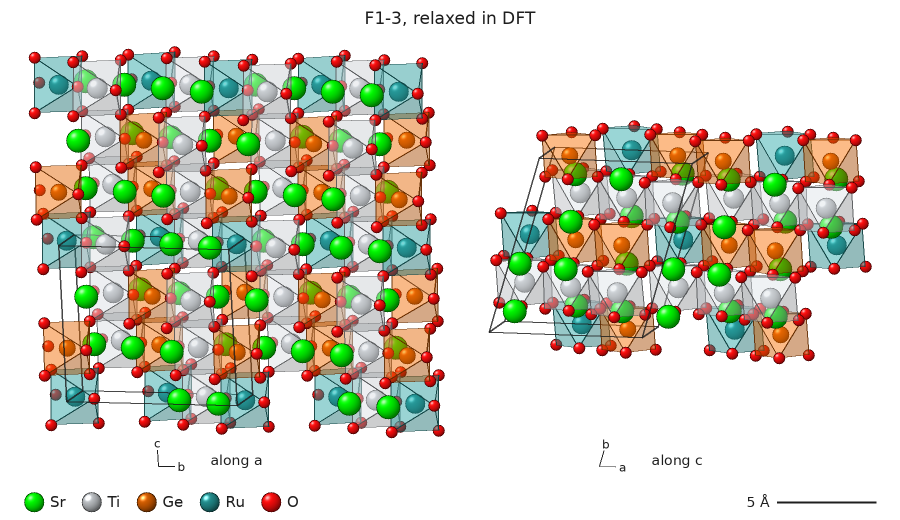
F1-3, relaxed in DFT, seen along a (left) and along c (right), with its conventional cell outlined. Polyhedra are drawn round Ti, Ge and Ru, and the bonds of Sr are left out.

Volume 11.57 Å³/atom. Energy +0.6 meV/atom above DFT's lowest, where the learned potential had +0.6 above its own lowest of these.
On the final k-mesh, 3×3×3, the largest force is 0.055 eV/Å.
The gap is 0.43 eV, and the smallest direct one 0.50 eV.
The valence top lies at k = (-0.333, 0.333, 0.000) in the calculated cell's axes in the down spin, and is 62% Ru d, 27% O p and 9% Ti d. Its inverse masses along x, y and z are -0.71, -1.18 and 0.13 per electron mass.
The conduction bottom lies at k = (0.000, 0.000, 0.000) in the calculated cell's axes in the down spin, and is 56% Ru d, 20% O p and 19% Ti d. Its inverse masses along x, y and z are 0.90, 0.67 and 0.47 per electron mass.
The net moment's size is 4.00 μB for the 60 atoms, with O 0.00 to 0.14 and Ru 1.29 to 1.43 in the atoms' spheres.
The relaxation and the bands in r²SCAN+rVV10 took 151.1 CPU core-hours.
The density of states per eV and atom, smeared by 0.1 eV, against the energy in eV from the valence top. An orbital's share counts only what lies in the atoms' spheres. Energies with no states are left out. Columns: total, O p, Ti d, Ge p, Sr d, Ru d, up, down.
-7.4: 0.04 0.02 0.00 0.00 0.00 0.01 0.04 0.01
-7.2: 0.12 0.06 0.01 0.00 0.00 0.03 0.06 0.06
-7.0: 0.18 0.09 0.01 0.00 0.00 0.04 0.10 0.07
-6.8: 0.27 0.14 0.01 0.01 0.00 0.04 0.15 0.12
-6.6: 0.48 0.24 0.03 0.03 0.00 0.05 0.28 0.21
-6.4: 0.68 0.34 0.04 0.05 0.01 0.06 0.42 0.27
-6.2: 0.53 0.28 0.03 0.04 0.00 0.03 0.27 0.26
-6.0: 0.68 0.35 0.03 0.05 0.01 0.04 0.34 0.34
-5.8: 0.66 0.34 0.02 0.05 0.01 0.04 0.28 0.38
-5.6: 0.29 0.15 0.01 0.01 0.00 0.02 0.08 0.21
-5.4: 0.16 0.08 0.01 0.00 0.00 0.01 0.07 0.09
-5.2: 0.36 0.19 0.02 0.00 0.01 0.01 0.21 0.16
-5.0: 0.57 0.32 0.04 0.00 0.01 0.01 0.28 0.29
-4.8: 0.59 0.33 0.03 0.00 0.01 0.01 0.30 0.29
-4.6: 0.71 0.40 0.04 0.00 0.01 0.01 0.36 0.35
-4.4: 0.72 0.40 0.05 0.00 0.01 0.01 0.38 0.34
-4.2: 0.83 0.48 0.06 0.00 0.02 0.01 0.40 0.43
-4.0: 0.71 0.43 0.04 0.00 0.01 0.01 0.36 0.36
-3.8: 0.74 0.46 0.03 0.00 0.01 0.01 0.36 0.38
-3.6: 0.71 0.45 0.02 0.00 0.02 0.01 0.35 0.36
-3.4: 0.64 0.41 0.01 0.00 0.02 0.01 0.33 0.30
-3.2: 0.63 0.42 0.01 0.00 0.01 0.01 0.32 0.32
-3.0: 0.61 0.41 0.01 0.00 0.01 0.00 0.31 0.31
-2.8: 0.82 0.57 0.01 0.00 0.01 0.01 0.45 0.37
-2.6: 1.02 0.72 0.01 0.00 0.02 0.01 0.49 0.53
-2.4: 1.06 0.77 0.01 0.00 0.02 0.01 0.54 0.53
-2.2: 0.86 0.64 0.01 0.00 0.01 0.00 0.40 0.46
-2.0: 0.66 0.50 0.00 0.00 0.01 0.00 0.31 0.35
-1.8: 0.40 0.30 0.00 0.00 0.01 0.00 0.18 0.21
-1.6: 0.40 0.31 0.00 0.00 0.01 0.00 0.19 0.20
-1.4: 0.20 0.15 0.00 0.00 0.00 0.00 0.08 0.11
-1.2: 0.08 0.03 0.00 0.00 0.00 0.03 0.07 0.01
-1.0: 0.21 0.08 0.00 0.00 0.00 0.10 0.21 0.00
-0.8: 0.05 0.02 0.00 0.00 0.00 0.02 0.05 0.00
-0.6: 0.10 0.03 0.00 0.00 0.00 0.05 0.10 0.00
-0.4: 0.07 0.02 0.00 0.00 0.00 0.03 0.06 0.01
-0.2: 0.05 0.01 0.00 0.00 0.00 0.02 0.00 0.04
0.0: 0.11 0.02 0.01 0.00 0.00 0.06 0.00 0.11
0.2: 0.01 0.00 0.00 0.00 0.00 0.01 0.00 0.01
0.4: 0.04 0.01 0.00 0.00 0.00 0.02 0.00 0.04
0.6: 0.17 0.04 0.02 0.00 0.00 0.09 0.00 0.17
0.8: 0.11 0.02 0.01 0.00 0.00 0.06 0.00 0.11
1.0: 0.01 0.00 0.00 0.00 0.00 0.01 0.00 0.01
2.0: 0.10 0.01 0.07 0.00 0.00 0.00 0.06 0.04
2.2: 0.75 0.07 0.52 0.00 0.01 0.02 0.44 0.31
2.4: 1.21 0.14 0.82 0.00 0.01 0.06 0.65 0.56
2.6: 0.98 0.14 0.64 0.00 0.01 0.06 0.45 0.54
2.8: 0.33 0.05 0.19 0.00 0.00 0.04 0.14 0.19
3.0: 0.17 0.02 0.06 0.00 0.00 0.05 0.06 0.11
3.2: 0.10 0.01 0.04 0.00 0.00 0.03 0.05 0.06
3.4: 0.13 0.02 0.04 0.00 0.00 0.03 0.06 0.06
3.6: 0.12 0.02 0.04 0.00 0.00 0.02 0.06 0.06
3.8: 0.13 0.02 0.05 0.00 0.00 0.02 0.05 0.08
4.0: 0.11 0.02 0.05 0.00 0.00 0.01 0.05 0.06
4.2: 0.08 0.01 0.04 0.00 0.00 0.01 0.04 0.04
4.4: 0.07 0.01 0.03 0.00 0.00 0.00 0.03 0.03
4.6: 0.07 0.01 0.03 0.00 0.00 0.00 0.03 0.03
4.8: 0.19 0.02 0.12 0.01 0.00 0.00 0.10 0.09
5.0: 0.30 0.04 0.17 0.01 0.03 0.00 0.15 0.15
5.2: 0.26 0.03 0.11 0.01 0.05 0.01 0.13 0.13
5.4: 0.23 0.03 0.10 0.01 0.03 0.01 0.12 0.11
5.6: 0.17 0.03 0.06 0.00 0.03 0.01 0.08 0.09
5.8: 0.24 0.03 0.05 0.00 0.07 0.01 0.13 0.11
6.0: 0.31 0.04 0.06 0.00 0.10 0.01 0.16 0.16

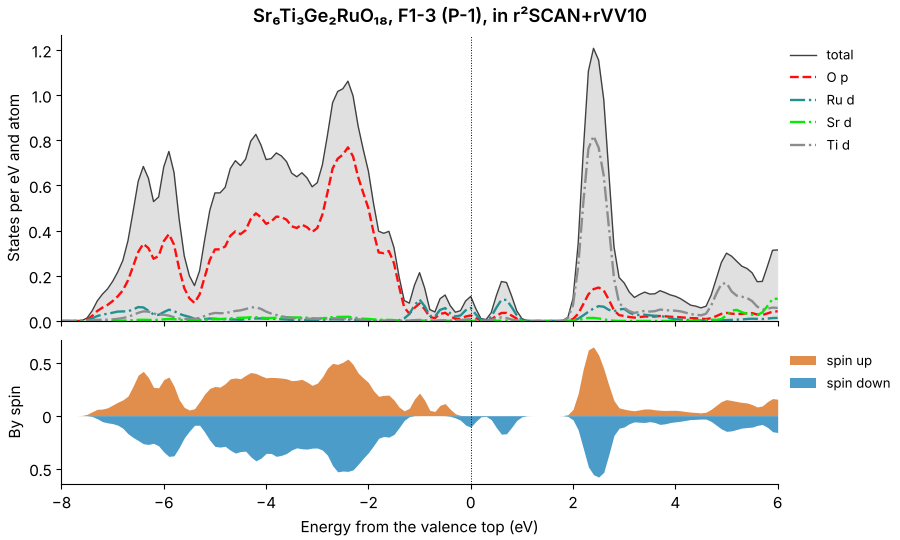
Density of states of F1-3, smeared by 0.1 eV. The gap on the k-mesh is 0.43 eV. The valence top has most weight on Ru d, and the conduction bottom on Ru d. No bands along a path were calculated for this cell of 60 atoms.

F1-6, an ordering of polymorph F1, has 60 atoms in the cell that was calculated.
Its relaxation, from the learned potential's structure, with the volume in Å³/atom, the pressure in GPa, the largest force in eV/Å and the energy in meV/atom above the last step's:
11.468 +1.89 0.452 +1.20
11.577 -0.02 0.178 +0.18
11.581 -0.08 0.085 +0.09
11.580 +0.01 0.106 +0.04
11.581 -0.07 0.078 +0.02
11.577 -0.12 0.025 0.00
Relaxed:
P1; a 9.463, b 9.472, c 9.492, α 99.6, β 99.8, γ 119.9
Sr 0.126 0.127 0.376
Sr 0.544 0.211 0.627
Sr 0.959 0.293 0.877
Sr 0.875 0.876 0.628
Sr 0.293 0.961 0.878
Sr 0.711 0.044 0.127
Sr 0.627 0.626 0.877
Sr 0.042 0.710 0.125
Sr 0.460 0.792 0.377
Sr 0.376 0.375 0.128
Sr 0.791 0.457 0.377
Sr 0.208 0.540 0.626
Ti 0.418 0.086 0.253
Ti 0.588 0.917 0.753
Ti 0.917 0.586 0.751
Ti 0.332 0.667 0.001
Ti 0.251 0.251 0.752
Ti 0.083 0.416 0.252
Ge 0.003 0.003 0.001
Ge 0.835 0.170 0.504
Ge 0.499 0.500 0.503
Ge 0.667 0.331 0.000
Ru 0.751 0.751 0.252
Ru 0.169 0.834 0.502
O 0.045 0.204 0.129
O 0.885 0.879 0.125
O 0.210 0.042 0.118
O 0.458 0.299 0.375
O 0.294 0.964 0.371
O 0.631 0.132 0.384
O 0.878 0.372 0.632
O 0.716 0.043 0.623
O 0.039 0.202 0.617
O 0.785 0.959 0.371
O 0.614 0.624 0.377
O 0.961 0.801 0.390
O 0.219 0.048 0.636
O 0.045 0.705 0.634
O 0.379 0.871 0.618
O 0.620 0.128 0.871
O 0.455 0.794 0.872
O 0.796 0.965 0.883
O 0.547 0.706 0.629
O 0.382 0.379 0.627
O 0.706 0.539 0.620
O 0.955 0.797 0.876
O 0.786 0.459 0.881
O 0.123 0.629 0.886
O 0.384 0.879 0.129
O 0.212 0.539 0.128
O 0.542 0.704 0.117
O 0.286 0.459 0.869
O 0.121 0.127 0.878
O 0.464 0.302 0.888
O 0.720 0.544 0.135
O 0.550 0.214 0.125
O 0.872 0.368 0.118
O 0.116 0.619 0.368
O 0.952 0.287 0.378
O 0.292 0.461 0.386
Sr has 12 O at 2.63–2.87 Å; Ti has 6 O at 1.87–2.00 Å; Ge has 6 O at 1.88–1.97 Å; Ru has 6 O at 1.92–2.01 Å.
By those neighbours, the Sr polyhedra share corners and faces with one another and form a three-dimensional network; the Ti polyhedra share corners with one another and form isolated groups; no two Ge share an anion; the Ru polyhedra share corners with one another and form isolated groups. All the bonds between cations and anions together form a three-dimensional network.

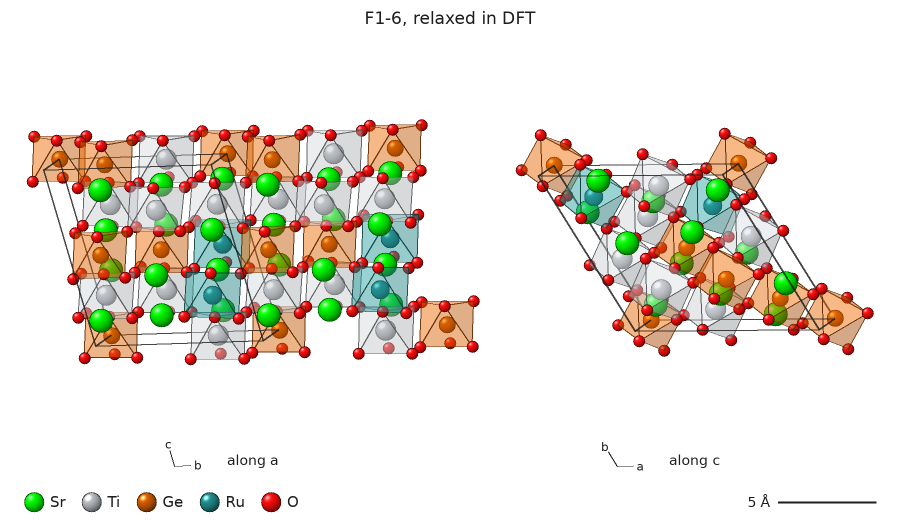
F1-6, relaxed in DFT, seen along a (left) and along c (right), with its conventional cell outlined. Polyhedra are drawn round Ti, Ge and Ru, and the bonds of Sr are left out.

Volume 11.58 Å³/atom. Energy +7.8 meV/atom above DFT's lowest, where the learned potential had +7.3 above its own lowest of these.
On the final k-mesh, 3×3×3, the largest force is 0.017 eV/Å.
The gap is 0.26 eV, and the smallest direct one 0.29 eV.
The valence top lies at k = (0.000, 0.333, 0.333) in the calculated cell's axes in the down spin, and is 63% Ru d, 26% O p and 9% Ti d. Its inverse masses along x, y and z are 0.09, 0.22 and 0.15 per electron mass.
The conduction bottom lies at k = (0.000, 0.000, 0.000) in the calculated cell's axes in the down spin, and is 65% Ru d, 20% O p and 10% Ti d. Its inverse masses along x, y and z are 0.54, 0.43 and 0.74 per electron mass.
The net moment's size is 4.00 μB for the 60 atoms, with O 0.00 to 0.23 and Ru 1.20 to 1.53 in the atoms' spheres.
The relaxation and the bands in r²SCAN+rVV10 took 162 CPU core-hours.
The density of states per eV and atom, smeared by 0.1 eV, against the energy in eV from the valence top. An orbital's share counts only what lies in the atoms' spheres. Energies with no states are left out. Columns: total, O p, Ti d, Ge p, Sr d, Ru d, up, down.
-7.8: 0.01 0.00 0.00 0.00 0.00 0.00 0.01 0.00
-7.6: 0.07 0.03 0.00 0.00 0.00 0.02 0.06 0.01
-7.4: 0.09 0.04 0.00 0.00 0.00 0.02 0.02 0.07
-7.2: 0.10 0.05 0.00 0.01 0.00 0.01 0.07 0.04
-7.0: 0.16 0.08 0.00 0.01 0.00 0.02 0.08 0.08
-6.8: 0.30 0.15 0.01 0.02 0.00 0.04 0.19 0.11
-6.6: 0.41 0.21 0.02 0.03 0.00 0.03 0.22 0.19
-6.4: 0.50 0.26 0.03 0.04 0.00 0.03 0.28 0.22
-6.2: 0.60 0.31 0.04 0.05 0.01 0.03 0.31 0.29
-6.0: 0.55 0.28 0.02 0.04 0.01 0.04 0.27 0.28
-5.8: 0.50 0.25 0.02 0.02 0.01 0.05 0.25 0.25
-5.6: 0.26 0.13 0.02 0.01 0.00 0.02 0.11 0.15
-5.4: 0.40 0.21 0.04 0.00 0.00 0.02 0.17 0.23
-5.2: 0.51 0.27 0.04 0.00 0.01 0.02 0.26 0.25
-5.0: 0.55 0.30 0.04 0.00 0.01 0.02 0.26 0.29
-4.8: 0.66 0.36 0.04 0.00 0.01 0.02 0.34 0.32
-4.6: 0.80 0.45 0.05 0.00 0.01 0.02 0.39 0.41
-4.4: 0.80 0.45 0.05 0.00 0.02 0.01 0.40 0.40
-4.2: 0.73 0.42 0.04 0.00 0.02 0.01 0.36 0.37
-4.0: 0.69 0.42 0.03 0.00 0.01 0.01 0.35 0.34
-3.8: 0.74 0.46 0.02 0.00 0.02 0.01 0.38 0.36
-3.6: 0.70 0.45 0.02 0.00 0.02 0.01 0.35 0.36
-3.4: 0.62 0.40 0.01 0.00 0.01 0.01 0.32 0.31
-3.2: 0.59 0.39 0.01 0.00 0.01 0.00 0.29 0.30
-3.0: 0.66 0.44 0.01 0.00 0.01 0.01 0.34 0.31
-2.8: 0.84 0.58 0.01 0.00 0.01 0.01 0.44 0.39
-2.6: 1.06 0.75 0.01 0.00 0.02 0.01 0.52 0.54
-2.4: 1.03 0.75 0.01 0.00 0.02 0.01 0.50 0.54
-2.2: 0.84 0.62 0.01 0.00 0.01 0.00 0.40 0.44
-2.0: 0.64 0.48 0.00 0.00 0.01 0.00 0.30 0.34
-1.8: 0.44 0.34 0.00 0.00 0.01 0.00 0.21 0.23
-1.6: 0.36 0.28 0.00 0.00 0.00 0.00 0.17 0.19
-1.4: 0.17 0.12 0.00 0.00 0.00 0.02 0.09 0.08
-1.2: 0.11 0.04 0.00 0.00 0.00 0.04 0.10 0.00
-1.0: 0.10 0.04 0.00 0.00 0.00 0.04 0.10 0.00
-0.8: 0.06 0.02 0.00 0.00 0.00 0.03 0.06 0.00
-0.6: 0.10 0.03 0.00 0.00 0.00 0.05 0.10 0.00
-0.4: 0.09 0.03 0.00 0.00 0.00 0.05 0.09 0.00
-0.2: 0.07 0.02 0.00 0.00 0.00 0.04 0.00 0.06
0.0: 0.09 0.02 0.01 0.00 0.00 0.05 0.00 0.09
0.2: 0.03 0.01 0.00 0.00 0.00 0.02 0.00 0.03
0.4: 0.06 0.01 0.00 0.00 0.00 0.03 0.00 0.06
0.6: 0.06 0.01 0.00 0.00 0.00 0.04 0.00 0.06
0.8: 0.10 0.02 0.01 0.00 0.00 0.06 0.00 0.10
1.0: 0.07 0.01 0.01 0.00 0.00 0.04 0.00 0.07
1.2: 0.02 0.00 0.00 0.00 0.00 0.01 0.00 0.02
1.6: 0.03 0.00 0.02 0.00 0.00 0.00 0.02 0.01
1.8: 0.32 0.03 0.20 0.00 0.00 0.02 0.20 0.12
2.0: 0.31 0.04 0.18 0.00 0.00 0.04 0.17 0.14
2.2: 0.60 0.07 0.39 0.00 0.01 0.04 0.31 0.29
2.4: 0.92 0.12 0.62 0.00 0.01 0.04 0.45 0.47
2.6: 0.64 0.09 0.40 0.00 0.00 0.05 0.30 0.34
2.8: 0.26 0.04 0.16 0.00 0.00 0.02 0.13 0.13
3.0: 0.41 0.05 0.27 0.00 0.00 0.03 0.18 0.23
3.2: 0.11 0.01 0.05 0.00 0.00 0.02 0.05 0.06
3.4: 0.12 0.02 0.05 0.00 0.00 0.02 0.06 0.05
3.6: 0.11 0.02 0.05 0.00 0.00 0.02 0.05 0.06
3.8: 0.10 0.02 0.05 0.00 0.00 0.01 0.05 0.06
4.0: 0.14 0.02 0.08 0.00 0.00 0.01 0.07 0.07
4.2: 0.16 0.02 0.09 0.00 0.00 0.01 0.08 0.08
4.4: 0.12 0.02 0.07 0.00 0.00 0.01 0.06 0.07
4.6: 0.14 0.02 0.07 0.00 0.00 0.01 0.07 0.06
4.8: 0.21 0.03 0.12 0.01 0.01 0.01 0.10 0.11
5.0: 0.20 0.03 0.11 0.01 0.02 0.00 0.10 0.10
5.2: 0.24 0.03 0.10 0.00 0.05 0.00 0.12 0.12
5.4: 0.15 0.02 0.05 0.00 0.03 0.01 0.08 0.06
5.6: 0.19 0.03 0.06 0.00 0.03 0.01 0.10 0.09
5.8: 0.26 0.04 0.06 0.00 0.07 0.01 0.13 0.14
6.0: 0.28 0.03 0.04 0.00 0.10 0.01 0.13 0.14

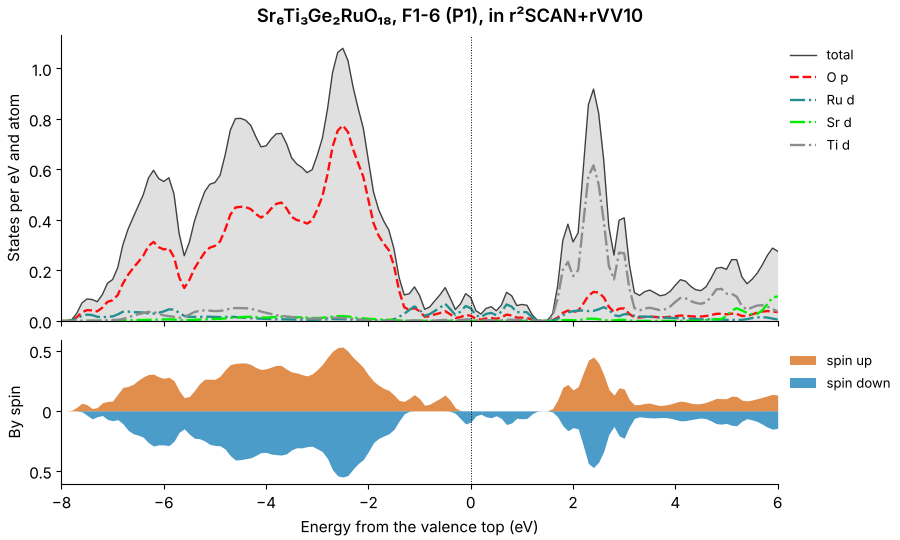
Density of states of F1-6, smeared by 0.1 eV. The gap on the k-mesh is 0.26 eV. The valence top has most weight on Ru d, and the conduction bottom on Ru d. No bands along a path were calculated for this cell of 60 atoms.
